# The melt: density, structure, diffusion and viscosity: TbNd2Zr3, polymorph F1

TbNd2Zr3 is treated as an alloy, with no charges.

Classical molecular dynamics of the melt in a learned interatomic potential, with diffusion from mean squared displacements and viscosity from the Green–Kubo relation. A melt has no memory of a polymorph, so this holds for the composition. The box holds 216 atoms for 82 ps, so the melt cannot part into two liquids or lose a gas as a real one might, and diffusion in so small a box is somewhat too slow. The nuclei are classical, and the potential has no explicit electrons.

A box of 216 atoms was melted at 2229 K and drawn out into a cube. Copies were run at 1.05, 1.2 and 1.35 times 1740 K, from which a slab of polymorph F1 showed signs of melting beside its melt in the runs on the crystal. The melting point may lie well below that. Each settled for 12 ps and was measured for 20 ps at zero pressure, and then ran for 50 ps at its mean volume with a weak thermostat. The time step was 3 fs.

A run is left out if it swelled to over 2.5 times the volume of the crystal at rest, as when something boils off, or if its volume drifted steadily by over 6% from the first three tenths of the measured stretch to the last three. So is any run hotter than one that swelled.

| T (K) | Volume over the crystal's | Drift (%) | Kept |
| --- | --- | --- | --- |
| 1830 | 1.05 ± 0.01 | -0.4 | yes |
| 2090 | 1.06 ± 0.01 | 0.2 | yes |
| 2350 | 1.07 ± 0.01 | -0.2 | yes |

## Density and heat capacity

The enthalpy is measured from the crystal at rest, whose volume is 27.85 Å³ per atom. Errors are from five blocks, and are doubled, since a melt's blocks are correlated. The density is 1.66054 × 120.180/V, where 120.180 is the mean atomic mass.

| T set (K) | T found (K) | Enthalpy (meV/atom) | V (Å³/atom) | Density (g/cm³) |
| --- | --- | --- | --- | --- |
| 1830 | 1832 | 679.0 ± 7.6 | 29.14 ± 0.08 | 6.850 ± 0.018 |
| 2090 | 2102 | 760.6 ± 9.6 | 29.44 ± 0.04 | 6.778 ± 0.010 |
| 2350 | 2321 | 835.1 ± 15.5 | 29.81 ± 0.08 | 6.695 ± 0.018 |

A melt that is still settling, or boiling, shows a drift. These are successive tenths of each measured stretch, as the enthalpy and V.

| Tenth | 1830 K | 2090 K | 2350 K |
| --- | --- | --- | --- |
| 1 | 682.7, 29.13 | 741.0, 29.33 | 837.5, 30.00 |
| 2 | 667.3, 29.29 | 760.9, 29.41 | 836.2, 29.78 |
| 3 | 659.2, 29.06 | 753.1, 29.41 | 784.9, 29.65 |
| 4 | 686.5, 29.24 | 777.0, 29.44 | 827.8, 29.96 |
| 5 | 681.0, 29.22 | 777.7, 29.65 | 846.9, 29.72 |
| 6 | 691.5, 29.11 | 752.7, 29.30 | 857.1, 29.86 |
| 7 | 691.0, 29.21 | 779.4, 29.51 | 835.4, 29.85 |
| 8 | 688.9, 29.12 | 767.9, 29.48 | 836.0, 29.50 |
| 9 | 654.2, 29.13 | 761.2, 29.56 | 844.7, 29.92 |
| 10 | 687.6, 28.85 | 735.0, 29.32 | 844.7, 29.86 |

A straight line's slope is Σ (T − T̄) y / Σ (T − T̄)², with the temperatures found, and its error is from the points' errors or their scatter, whichever is larger. With y = ln V the expansion is 5.58/119994 = 46 ± 8 × 10⁻⁶/K, and with y the enthalpy the heat capacity is 38238/119994 = 0.3187 meV/K per atom, or 3.70 ± 0.40 k.

## Structure

g(r) is the density of one element's atoms at a distance r from another's, over their mean density. It was gathered in steps of 0.05 Å, and is printed in steps of 0.1 Å from the first that isn't empty.

At 1830 K:

| r (Å) | Zr–Zr | Zr–Nd | Zr–Tb | Nd–Nd | Nd–Tb | Tb–Tb |
| --- | --- | --- | --- | --- | --- | --- |
| 2.35 | 0.04 | 0 | 0 | 0 | 0 | 0 |
| 2.45 | 0.10 | 0.03 | 0.02 | 0 | 0 | 0 |
| 2.55 | 0.39 | 0.10 | 0.05 | 0.06 | 0.02 | 0.02 |
| 2.65 | 0.79 | 0.22 | 0.22 | 0.24 | 0.13 | 0.08 |
| 2.75 | 1.56 | 0.43 | 0.42 | 0.52 | 0.28 | 0.36 |
| 2.85 | 2.37 | 0.74 | 0.80 | 0.86 | 0.54 | 0.52 |
| 2.95 | 3.06 | 1.05 | 1.28 | 1.16 | 0.90 | 1.02 |
| 3.05 | 3.46 | 1.37 | 1.63 | 1.53 | 1.31 | 1.45 |
| 3.15 | 3.41 | 1.63 | 2.11 | 1.86 | 1.77 | 1.95 |
| 3.25 | 3.15 | 1.75 | 2.20 | 2.20 | 2.00 | 2.54 |
| 3.35 | 2.56 | 1.82 | 2.11 | 2.27 | 2.19 | 2.53 |
| 3.45 | 2.14 | 1.69 | 1.92 | 2.41 | 2.27 | 2.66 |
| 3.55 | 1.63 | 1.51 | 1.70 | 2.35 | 2.16 | 2.43 |
| 3.65 | 1.28 | 1.29 | 1.41 | 2.09 | 2.03 | 2.24 |
| 3.75 | 1.08 | 1.16 | 1.22 | 1.97 | 1.92 | 1.94 |
| 3.85 | 0.85 | 0.98 | 1.03 | 1.70 | 1.58 | 1.59 |
| 3.95 | 0.77 | 0.81 | 0.83 | 1.53 | 1.36 | 1.38 |
| 4.05 | 0.66 | 0.73 | 0.73 | 1.32 | 1.15 | 1.15 |
| 4.15 | 0.60 | 0.64 | 0.62 | 1.20 | 1.04 | 1.07 |
| 4.25 | 0.57 | 0.61 | 0.59 | 1.03 | 0.90 | 0.93 |
| 4.35 | 0.54 | 0.56 | 0.53 | 0.97 | 0.87 | 0.70 |
| 4.45 | 0.57 | 0.52 | 0.52 | 0.88 | 0.76 | 0.70 |
| 4.55 | 0.58 | 0.50 | 0.50 | 0.76 | 0.68 | 0.66 |
| 4.65 | 0.61 | 0.50 | 0.49 | 0.74 | 0.66 | 0.64 |
| 4.75 | 0.69 | 0.53 | 0.53 | 0.70 | 0.62 | 0.63 |
| 4.85 | 0.77 | 0.56 | 0.57 | 0.65 | 0.66 | 0.59 |
| 4.95 | 0.88 | 0.62 | 0.63 | 0.71 | 0.64 | 0.60 |
| 5.05 | 0.97 | 0.65 | 0.64 | 0.69 | 0.71 | 0.61 |
| 5.15 | 1.06 | 0.73 | 0.78 | 0.76 | 0.73 | 0.75 |
| 5.25 | 1.19 | 0.79 | 0.88 | 0.82 | 0.75 | 0.67 |
| 5.35 | 1.27 | 0.87 | 0.95 | 0.80 | 0.80 | 0.76 |
| 5.45 | 1.34 | 0.96 | 1.00 | 0.88 | 0.88 | 0.83 |
| 5.55 | 1.43 | 1.01 | 1.08 | 0.95 | 0.95 | 0.97 |
| 5.65 | 1.40 | 1.09 | 1.18 | 1.06 | 1.06 | 1.00 |
| 5.75 | 1.42 | 1.14 | 1.19 | 1.06 | 1.07 | 1.01 |
| 5.85 | 1.38 | 1.16 | 1.20 | 1.14 | 1.17 | 1.16 |
| 5.95 | 1.35 | 1.20 | 1.23 | 1.17 | 1.22 | 1.10 |

At 2090 K:

| r (Å) | Zr–Zr | Zr–Nd | Zr–Tb | Nd–Nd | Nd–Tb | Tb–Tb |
| --- | --- | --- | --- | --- | --- | --- |
| 2.25 | 0.01 | 0 | 0 | 0 | 0 | 0 |
| 2.35 | 0.06 | 0.01 | 0.01 | 0.01 | 0 | 0 |
| 2.45 | 0.20 | 0.05 | 0.04 | 0.01 | 0.01 | 0 |
| 2.55 | 0.43 | 0.15 | 0.09 | 0.10 | 0.06 | 0.05 |
| 2.65 | 0.94 | 0.28 | 0.25 | 0.27 | 0.18 | 0.14 |
| 2.75 | 1.59 | 0.57 | 0.54 | 0.55 | 0.35 | 0.28 |
| 2.85 | 2.39 | 0.80 | 0.94 | 0.84 | 0.64 | 0.40 |
| 2.95 | 2.95 | 1.13 | 1.42 | 1.22 | 0.88 | 0.83 |
| 3.05 | 3.20 | 1.36 | 1.81 | 1.48 | 1.24 | 1.21 |
| 3.15 | 3.09 | 1.66 | 2.05 | 1.82 | 1.70 | 1.80 |
| 3.25 | 2.81 | 1.77 | 2.16 | 2.12 | 1.96 | 2.23 |
| 3.35 | 2.37 | 1.73 | 2.15 | 2.09 | 2.09 | 2.15 |
| 3.45 | 1.92 | 1.69 | 2.00 | 2.12 | 2.15 | 2.20 |
| 3.55 | 1.58 | 1.52 | 1.74 | 2.20 | 2.13 | 2.14 |
| 3.65 | 1.29 | 1.37 | 1.43 | 1.97 | 1.95 | 2.07 |
| 3.75 | 1.08 | 1.16 | 1.21 | 1.87 | 1.81 | 1.91 |
| 3.85 | 0.88 | 1.05 | 1.00 | 1.68 | 1.59 | 1.34 |
| 3.95 | 0.78 | 0.86 | 0.91 | 1.42 | 1.38 | 1.16 |
| 4.05 | 0.69 | 0.77 | 0.77 | 1.36 | 1.16 | 1.17 |
| 4.15 | 0.63 | 0.68 | 0.71 | 1.15 | 1.06 | 0.99 |
| 4.25 | 0.58 | 0.63 | 0.67 | 1.05 | 0.97 | 0.83 |
| 4.35 | 0.58 | 0.60 | 0.57 | 0.97 | 0.85 | 0.74 |
| 4.45 | 0.59 | 0.56 | 0.59 | 0.82 | 0.80 | 0.79 |
| 4.55 | 0.59 | 0.58 | 0.53 | 0.77 | 0.71 | 0.64 |
| 4.65 | 0.65 | 0.56 | 0.55 | 0.76 | 0.70 | 0.55 |
| 4.75 | 0.67 | 0.57 | 0.59 | 0.71 | 0.69 | 0.59 |
| 4.85 | 0.74 | 0.60 | 0.61 | 0.72 | 0.67 | 0.65 |
| 4.95 | 0.82 | 0.63 | 0.67 | 0.72 | 0.66 | 0.62 |
| 5.05 | 0.94 | 0.69 | 0.72 | 0.68 | 0.70 | 0.60 |
| 5.15 | 1.03 | 0.74 | 0.81 | 0.73 | 0.76 | 0.70 |
| 5.25 | 1.13 | 0.82 | 0.87 | 0.77 | 0.77 | 0.78 |
| 5.35 | 1.20 | 0.88 | 0.95 | 0.88 | 0.84 | 0.78 |
| 5.45 | 1.26 | 0.97 | 1.04 | 0.91 | 0.87 | 0.87 |
| 5.55 | 1.31 | 1.03 | 1.10 | 0.96 | 0.92 | 0.91 |
| 5.65 | 1.34 | 1.08 | 1.17 | 1.02 | 0.99 | 1.00 |
| 5.75 | 1.35 | 1.13 | 1.20 | 1.05 | 1.07 | 1.09 |
| 5.85 | 1.36 | 1.18 | 1.24 | 1.09 | 1.11 | 1.10 |
| 5.95 | 1.32 | 1.20 | 1.20 | 1.15 | 1.18 | 1.13 |

At 2350 K:

| r (Å) | Zr–Zr | Zr–Nd | Zr–Tb | Nd–Nd | Nd–Tb | Tb–Tb |
| --- | --- | --- | --- | --- | --- | --- |
| 2.25 | 0.01 | 0 | 0 | 0 | 0 | 0 |
| 2.35 | 0.07 | 0.02 | 0.01 | 0 | 0 | 0 |
| 2.45 | 0.21 | 0.06 | 0.04 | 0.03 | 0.01 | 0 |
| 2.55 | 0.53 | 0.19 | 0.13 | 0.12 | 0.07 | 0.05 |
| 2.65 | 1.00 | 0.35 | 0.35 | 0.38 | 0.18 | 0.17 |
| 2.75 | 1.65 | 0.59 | 0.49 | 0.60 | 0.37 | 0.39 |
| 2.85 | 2.27 | 0.84 | 0.97 | 0.85 | 0.71 | 0.67 |
| 2.95 | 2.72 | 1.20 | 1.37 | 1.05 | 1.00 | 0.94 |
| 3.05 | 2.96 | 1.46 | 1.74 | 1.40 | 1.39 | 1.16 |
| 3.15 | 2.87 | 1.71 | 1.89 | 1.61 | 1.65 | 1.69 |
| 3.25 | 2.59 | 1.81 | 1.99 | 1.84 | 1.85 | 1.73 |
| 3.35 | 2.25 | 1.79 | 2.01 | 2.04 | 2.14 | 2.28 |
| 3.45 | 1.85 | 1.75 | 1.84 | 2.03 | 2.10 | 2.27 |
| 3.55 | 1.58 | 1.58 | 1.70 | 1.97 | 2.08 | 2.17 |
| 3.65 | 1.28 | 1.39 | 1.44 | 1.81 | 1.90 | 1.95 |
| 3.75 | 1.10 | 1.20 | 1.24 | 1.71 | 1.75 | 1.77 |
| 3.85 | 0.91 | 1.13 | 1.02 | 1.61 | 1.63 | 1.64 |
| 3.95 | 0.78 | 0.95 | 0.96 | 1.38 | 1.36 | 1.29 |
| 4.05 | 0.70 | 0.84 | 0.80 | 1.31 | 1.27 | 1.20 |
| 4.15 | 0.66 | 0.76 | 0.71 | 1.13 | 1.07 | 0.93 |
| 4.25 | 0.60 | 0.70 | 0.65 | 0.97 | 0.93 | 0.87 |
| 4.35 | 0.59 | 0.65 | 0.61 | 0.90 | 0.91 | 0.83 |
| 4.45 | 0.57 | 0.62 | 0.61 | 0.83 | 0.82 | 0.72 |
| 4.55 | 0.57 | 0.61 | 0.58 | 0.81 | 0.75 | 0.68 |
| 4.65 | 0.62 | 0.62 | 0.58 | 0.74 | 0.71 | 0.62 |
| 4.75 | 0.67 | 0.59 | 0.59 | 0.73 | 0.68 | 0.61 |
| 4.85 | 0.74 | 0.62 | 0.62 | 0.69 | 0.67 | 0.65 |
| 4.95 | 0.81 | 0.67 | 0.68 | 0.67 | 0.73 | 0.62 |
| 5.05 | 0.90 | 0.73 | 0.71 | 0.67 | 0.74 | 0.64 |
| 5.15 | 0.98 | 0.79 | 0.79 | 0.75 | 0.74 | 0.70 |
| 5.25 | 1.09 | 0.84 | 0.88 | 0.78 | 0.75 | 0.76 |
| 5.35 | 1.13 | 0.91 | 0.91 | 0.81 | 0.84 | 0.77 |
| 5.45 | 1.21 | 0.98 | 1.02 | 0.86 | 0.86 | 0.90 |
| 5.55 | 1.26 | 1.07 | 1.08 | 0.92 | 0.93 | 0.95 |
| 5.65 | 1.26 | 1.10 | 1.11 | 0.98 | 1.02 | 0.99 |
| 5.75 | 1.27 | 1.14 | 1.17 | 1.06 | 1.07 | 1.00 |
| 5.85 | 1.28 | 1.18 | 1.20 | 1.06 | 1.11 | 1.06 |
| 5.95 | 1.28 | 1.20 | 1.19 | 1.09 | 1.14 | 1.11 |

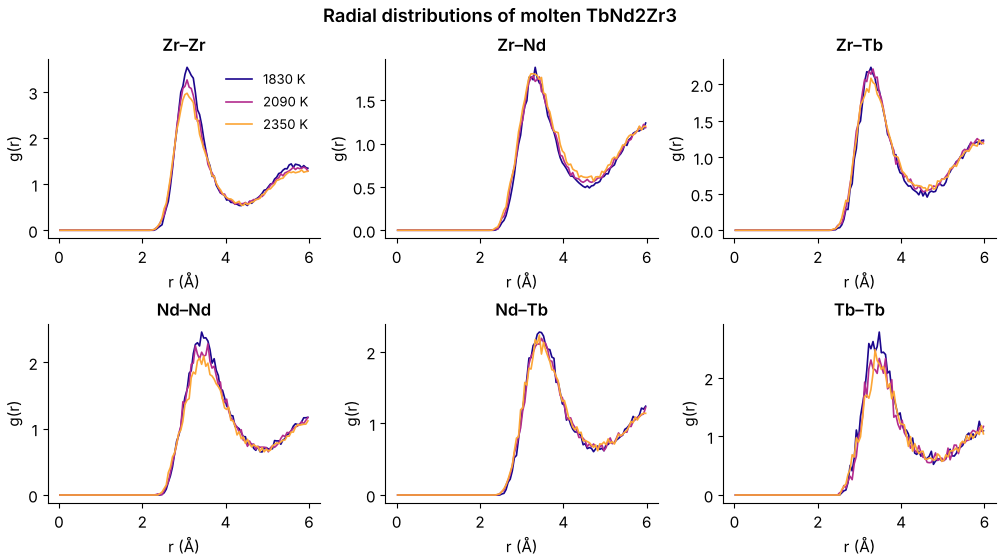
The radial distribution of each pair of elements in molten TbNd2Zr3, at 1830, 2090 and 2350 K.

The number of neighbours is the integral of 4πr²ρ g(r) out to the minimum after the first peak, on the finer steps. A peak under 0.8 doesn't count, and a pair is left out unless g(r), smoothed, then falls to under 1 and under 0.6 of the peak within the range gathered.

| T (K) | Pair | Peak (Å) | Height | Minimum (Å) | Of the second round the first | Of the first round the second |
| --- | --- | --- | --- | --- | --- | --- |
| 1830 | Zr–Zr | 3.08 | 3.5 | 4.40 | 7.32 | 7.32 |
| 2090 | Zr–Zr | 3.08 | 3.3 | 4.35 | 6.90 | 6.90 |
| 2350 | Zr–Zr | 3.08 | 3.0 | 4.45 | 6.86 | 6.86 |
| 1830 | Zr–Nd | 3.33 | 1.9 | 4.60 | 3.65 | 5.48 |
| 2090 | Zr–Nd | 3.28 | 1.8 | 4.70 | 3.92 | 5.89 |
| 2350 | Zr–Nd | 3.23 | 1.8 | 4.75 | 4.21 | 6.32 |
| 1830 | Zr–Tb | 3.28 | 2.2 | 4.65 | 2.04 | 6.11 |
| 2090 | Zr–Tb | 3.33 | 2.2 | 4.60 | 2.08 | 6.23 |
| 2350 | Zr–Tb | 3.28 | 2.1 | 4.60 | 2.03 | 6.08 |
| 1830 | Nd–Nd | 3.43 | 2.5 | 4.85 | 6.03 | 6.03 |
| 2090 | Nd–Nd | 3.58 | 2.3 | 5.05 | 6.28 | 6.28 |
| 2350 | Nd–Nd | 3.48 | 2.1 | 4.95 | 5.67 | 5.67 |
| 1830 | Nd–Tb | 3.43 | 2.3 | 4.75 | 2.61 | 5.22 |
| 2090 | Nd–Tb | 3.48 | 2.2 | 5.00 | 2.87 | 5.73 |
| 2350 | Nd–Tb | 3.43 | 2.2 | 4.85 | 2.68 | 5.36 |
| 1830 | Tb–Tb | 3.48 | 2.8 | 4.90 | 2.92 | 2.92 |
| 2090 | Tb–Tb | 3.48 | 2.3 | 4.70 | 2.44 | 2.44 |
| 2350 | Tb–Tb | 3.38 | 2.5 | 4.75 | 2.49 | 2.49 |

## Diffusion

The mean squared displacement of Zr, in Å²:

| Time (ps) | 1830 K | 2090 K | 2350 K |
| --- | --- | --- | --- |
| 0.1 | 0.35 | 0.41 | 0.45 |
| 0.2 | 0.69 | 0.84 | 0.95 |
| 0.3 | 0.91 | 1.15 | 1.32 |
| 0.4 | 1.15 | 1.47 | 1.70 |
| 0.7 | 1.77 | 2.40 | 2.81 |
| 1.2 | 2.74 | 3.92 | 4.67 |
| 1.9 | 4.05 | 6.06 | 7.26 |
| 3.1 | 6.26 | 9.83 | 11.74 |
| 5.0 | 9.85 | 15.97 | 18.87 |
| 7.5 | 14.79 | 24.43 | 28.53 |
| 10.0 | 19.66 | 32.42 | 38.79 |
| 12.5 | 24.28 | 40.29 | 49.04 |
| 15.0 | 29.05 | 48.76 | 59.43 |
| 17.5 | 33.85 | 56.50 | 69.76 |
| 20.0 | 38.56 | 63.90 | 79.17 |

The mean squared displacement of Nd, in Å²:

| Time (ps) | 1830 K | 2090 K | 2350 K |
| --- | --- | --- | --- |
| 0.1 | 0.26 | 0.31 | 0.34 |
| 0.2 | 0.72 | 0.85 | 0.94 |
| 0.3 | 1.06 | 1.28 | 1.41 |
| 0.4 | 1.31 | 1.63 | 1.81 |
| 0.7 | 2.03 | 2.69 | 3.01 |
| 1.2 | 3.17 | 4.45 | 5.00 |
| 1.9 | 4.75 | 6.96 | 7.76 |
| 3.1 | 7.40 | 11.18 | 12.36 |
| 5.0 | 11.61 | 17.77 | 19.74 |
| 7.5 | 17.15 | 26.89 | 30.02 |
| 10.0 | 22.05 | 35.75 | 40.14 |
| 12.5 | 26.87 | 44.37 | 51.17 |
| 15.0 | 32.55 | 52.55 | 62.02 |
| 17.5 | 38.45 | 60.87 | 71.58 |
| 20.0 | 43.79 | 69.07 | 81.34 |

The mean squared displacement of Tb, in Å²:

| Time (ps) | 1830 K | 2090 K | 2350 K |
| --- | --- | --- | --- |
| 0.1 | 0.24 | 0.27 | 0.30 |
| 0.2 | 0.64 | 0.75 | 0.84 |
| 0.3 | 0.93 | 1.12 | 1.29 |
| 0.4 | 1.17 | 1.44 | 1.67 |
| 0.7 | 1.84 | 2.37 | 2.86 |
| 1.2 | 2.91 | 3.91 | 4.84 |
| 1.9 | 4.37 | 6.14 | 7.56 |
| 3.1 | 6.89 | 9.94 | 12.35 |
| 5.0 | 10.53 | 15.81 | 19.94 |
| 7.5 | 15.47 | 23.94 | 29.55 |
| 10.0 | 20.24 | 31.77 | 38.58 |
| 12.5 | 25.01 | 39.91 | 47.50 |
| 15.0 | 29.95 | 47.84 | 56.63 |
| 17.5 | 34.85 | 55.96 | 64.76 |
| 20.0 | 38.88 | 62.20 | 72.16 |

D is a sixth of the slope between a tenth and four tenths of the run, with an error from resampling the atoms. The table has it in 10⁻⁵ cm²/s, which is a tenth of an Å²/ps.

| Element | 1830 K | 2090 K | 2350 K |
| --- | --- | --- | --- |
| Zr | 3.17 ± 0.24 | 5.33 ± 0.31 | 6.74 ± 0.46 |
| Nd | 3.55 ± 0.25 | 5.67 ± 0.45 | 6.88 ± 0.52 |
| Tb | 3.17 ± 0.35 | 5.21 ± 0.39 | 5.82 ± 0.57 |

## Viscosity

The viscosity is V/kT times the integral of a shear stress's correlation with itself. Five independent shear stresses were followed, each in two halves of the run, and the error is the standard error of those ten. The table has the integral in mPa s against its upper limit.

| Limit (ps) | 1830 K | 2090 K | 2350 K |
| --- | --- | --- | --- |
| 0.2 | 2.27 ± 0.15 | 2.16 ± 0.16 | 1.86 ± 0.10 |
| 0.4 | 3.00 ± 0.26 | 2.62 ± 0.26 | 2.23 ± 0.17 |
| 0.6 | 3.35 ± 0.29 | 2.77 ± 0.33 | 2.46 ± 0.24 |
| 0.8 | 3.47 ± 0.32 | 2.87 ± 0.40 | 2.51 ± 0.23 |
| 1.0 | 3.54 ± 0.38 | 2.94 ± 0.45 | 2.51 ± 0.24 |
| 1.2 | 3.50 ± 0.42 | 3.05 ± 0.53 | 2.45 ± 0.26 |
| 1.4 | 3.43 ± 0.45 | 3.23 ± 0.60 | 2.32 ± 0.28 |
| 1.6 | 3.41 ± 0.45 | 3.29 ± 0.65 | 2.15 ± 0.30 |
| 1.8 | 3.43 ± 0.46 | 3.27 ± 0.72 | 2.19 ± 0.32 |
| 2.0 | 3.42 ± 0.50 | 3.18 ± 0.81 | 2.28 ± 0.33 |
| 2.2 | 3.43 ± 0.54 | 3.18 ± 0.85 | 2.24 ± 0.32 |
| 2.4 | 3.47 ± 0.59 | 3.09 ± 0.93 | 2.17 ± 0.32 |
| 2.6 | 3.50 ± 0.59 | 3.15 ± 1.07 | 2.20 ± 0.33 |
| 2.8 | 3.56 ± 0.57 | 3.29 ± 1.18 | 2.37 ± 0.35 |
| 3.0 | 3.53 ± 0.56 | 3.41 ± 1.28 | 2.44 ± 0.37 |
| 3.2 | 3.34 ± 0.58 | 3.45 ± 1.39 | 2.61 ± 0.41 |
| 3.4 | 3.14 ± 0.58 | 3.45 ± 1.48 | 2.80 ± 0.48 |
| 3.6 | 2.94 ± 0.58 | 3.38 ± 1.56 | 2.83 ± 0.57 |
| 3.8 | 2.84 ± 0.57 | 3.33 ± 1.58 | 2.82 ± 0.66 |
| 4.0 | 2.67 ± 0.62 | 3.35 ± 1.55 | 2.97 ± 0.70 |

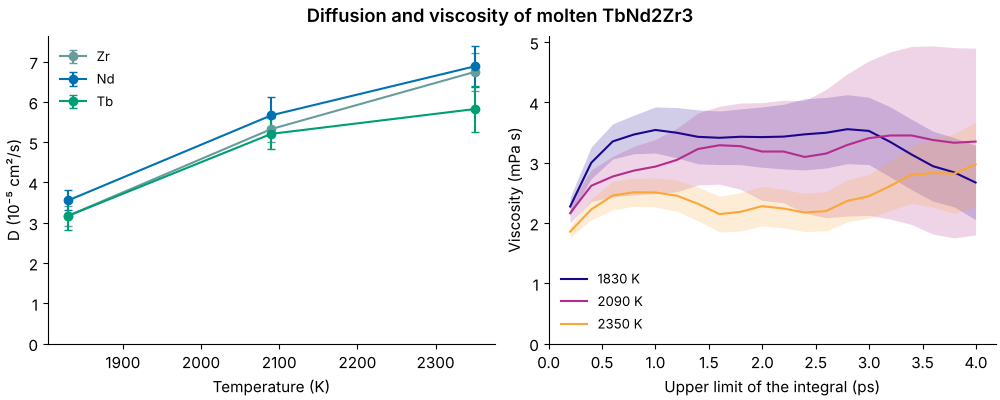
Each element's diffusion coefficient in molten TbNd2Zr3 against temperature (left), and the Green–Kubo integral of its shear stress with its standard error (right). Its noise grows with the limit, so a viscosity is read from the first stretch that rises by under 15%, if there is one, and leaves out any later drift.

Noise grows with the limit, so the value taken is the mean over the first stretch, from 0.6, 1, 1.4 or 2 ps to twice that, in which the integral rises by under 15%. Half that stretch's change is added to its error in quadrature. Failing such a stretch the last is used, and gives only a lower limit if the rise is larger than the error. At 1830 K it is 3.46 ± 0.36 mPa s, from 0.6 to 1.2 ps. At 2090 K it is 2.91 ± 0.45 mPa s, from 0.6 to 1.2 ps. At 2350 K it is 2.48 ± 0.24 mPa s, from 0.6 to 1.2 ps.

In the runs of the melt the potential warned, for 1% of the configurations, that two atoms were unusually close.
